# Adsorption of small molecules: Bi3SbW3I32, polymorph S8

The nominal charges in Bi3SbW3I32 are Bi +3, Sb +5, W +6 and I -1.

## Set-up

The slabs are cut from polymorph S8, as DFT relaxed it. Its indices are those of the surface energies.

The adsorption energy is E = E_both − E_slab − E_molecule, which is negative where the molecule binds. It bears on how the crystal takes to air, and on its use as a sensor or a catalyst.

The face is (001), on its best cut. It is the upper side of the (001) slab, whose other side differs and isn't searched. It is in a slab of 39 atoms whose surface cell is 11.76 by 11.78 Å at 60.3°, with one molecule in it. The sites are searched in PET-MAD, an open machine-learned potential trained on r²SCAN, with the D3 dispersion correction added. D3 alone treats W as Au. In each try the molecule is turned at random, lowered at a random place until it touches, and relaxed together with 18 of the slab's atoms. Those over 4 Å under the top are held. Water is also started split, as OH and H. A molecule counts as split if its own bonds have changed. After each try the molecule is taken away and the face relaxed again. If that lies over 0.05 eV under the clean face, the molecule has also set off a change of the face, and E_slab is the changed face's energy. A try doesn't count if it gains over 6 eV, if it only swaps an H with the slab, or if the molecule or a piece of it ends over 4.5 Å from the slab.

## The search

PET-MAD returned −119.3466 eV for the clean slab, and the following for the molecules alone.

| Molecule | Energy (eV) | Bonds (Å) |
| --- | --- | --- |
| H₂O | −15.3019 | O–H 0.96, O–H 0.96 |
| CO₂ | −24.7570 | C–O 1.16, C–O 1.16 |
| CO | −16.0395 | O–C 1.13 |
| NH₃ | −20.7768 | N–H 1.01, N–H 1.01, N–H 1.01 |

### H₂O

The contacts are the shortest distance from each of the molecule's elements to the slab, and name the molecule's atom first. The height is its mean above the face's outermost atom.

| Started | Ended | Energy (eV) | E_slab (eV) | Adsorption energy (eV) | Its bonds (Å) | Closest contacts (Å) | Height (Å) | Face's largest move (Å) | Counts |
| --- | --- | --- | --- | --- | --- | --- | --- | --- | --- |
| split | whole | −134.9197 | −119.3466 | −0.271 | O–H 0.96, O–H 0.97 | H–I 2.79, O–Bi 3.03 | 1.21 | 0.44 | yes |
| whole | whole | −134.9151 | −119.3466 | −0.267 | O–H 0.96, O–H 0.96 | H–I 3.02, O–I 3.23 | 1.49 | 0.19 | yes |
| whole | whole | −134.9086 | −119.3466 | −0.260 | O–H 0.96, O–H 0.97 | H–I 2.79, O–I 3.16 | 1.59 | 0.23 | yes |
| whole | whole | −134.9083 | −119.3466 | −0.260 | O–H 0.96, O–H 0.97 | H–I 2.77, O–I 3.14 | 1.55 | 0.22 | yes |
| split | whole | −134.9082 | −119.3466 | −0.260 | O–H 0.96, O–H 0.96 | H–I 2.88, O–Bi 3.04 | 1.26 | 0.36 | yes |
| whole | whole | −134.9040 | −119.3466 | −0.255 | O–H 0.96, O–H 0.97 | H–I 2.83, O–I 3.12 | 1.57 | 0.08 | yes |
| split | whole | −134.9025 | −119.3466 | −0.254 | O–H 0.97, O–H 0.97 | H–I 2.60, O–Bi 2.84 | 0.78 | 0.83 | yes |
| split | whole | −134.8818 | −119.3466 | −0.233 | O–H 0.96, O–H 0.96 | H–I 2.86, O–I 3.32 | 1.73 | 0.23 | yes, though still falling |
| whole | whole | −134.8482 | −119.3466 | −0.200 | O–H 0.96, O–H 0.96 | H–I 2.93, O–I 3.79 | 2.58 | 0.14 | yes |
| whole | whole | −134.8327 | −119.3466 | −0.184 | O–H 0.96, O–H 0.96 | H–I 3.08, O–I 3.77 | 2.32 | 0.14 | yes |
| whole | whole | −134.8272 | −119.3466 | −0.179 | O–H 0.96, O–H 0.96 | H–I 2.90, O–I 3.55 | 2.59 | 0.14 | yes |
| whole | whole | −134.8214 | −119.3466 | −0.173 | O–H 0.96, O–H 0.96 | H–I 2.83, O–I 3.34 | 2.22 | 0.12 | yes |
| whole | whole | −134.8168 | −119.3466 | −0.168 | O–H 0.96, O–H 0.96 | H–I 3.01, O–I 3.93 | 2.85 | 0.11 | yes |
| whole | whole | −134.8114 | −119.3466 | −0.163 | O–H 0.96, O–H 0.96 | H–I 2.87, O–I 3.78 | 2.99 | 0.10 | yes |
| whole | whole | −134.8008 | −119.3466 | −0.152 | O–H 0.96, O–H 0.96 | H–I 3.04, O–I 3.88 | 2.69 | 0.09 | yes |
| whole | whole | −134.7941 | −119.3466 | −0.146 | O–H 0.96, O–H 0.96 | H–I 3.03, O–I 3.69 | 2.37 | 0.19 | yes |
| whole | whole | −134.7912 | −119.3466 | −0.143 | O–H 0.96, O–H 0.96 | H–I 3.09, O–I 3.88 | 2.60 | 0.06 | yes |
| split | whole | −134.7902 | −119.3466 | −0.142 | O–H 0.96, O–H 0.96 | H–I 3.21, O–I 4.06 | 2.92 | 0.10 | yes |
| whole | whole | −134.7899 | −119.3466 | −0.141 | O–H 0.96, O–H 0.96 | H–I 2.85, O–I 3.80 | 3.15 | 0.15 | yes |
| split | split | −133.9690 | −119.3466 | 0.680 | O–H 0.98 | H–I 1.66, O–Bi 2.22 | −2.00 | 2.36 | yes |
| split | split | −133.8687 | −119.3466 | 0.780 | O–H 0.97 | H–I 1.70, O–Sb 1.99 | −3.34 | 1.14 | yes |
| split | split | −133.6725 | −119.3466 | 0.976 | O–H 0.96 | H–I 1.65, O–Sb 1.97 | −0.62 | 1.30 | yes |
| split | split | −133.1924 | −119.3466 | 1.456 | O–H 0.97 | H–I 1.71, O–Bi 2.09 | −0.11 | 1.22 | yes |
| split | split | −133.1382 | −119.3466 | 1.510 | O–H 0.97 | H–I 1.73, O–Bi 2.13 | −0.17 | 0.87 | yes |
| split | split | −132.7008 | −119.3466 | 1.948 | O–H 0.97 | H–I 1.64, O–I 1.99 | −0.56 | 1.75 | yes |
| split | split | −132.2613 | −119.3466 | 2.387 | O–H 0.97 | H–I 1.72, O–Sb 2.00 | −0.59 | 1.63 | yes |
| split | split | −131.5141 | −119.3466 | 3.134 | O–H 0.97 | H–I 1.63, O–I 2.25 | 0.93 | 0.59 | yes |
| split | split | −131.1640 | −119.3466 | 3.485 | O–H 0.98 | H–I 1.59, O–I 2.32 | 1.15 | 0.72 | yes, though still falling |

### CO₂

| Started | Ended | Energy (eV) | E_slab (eV) | Adsorption energy (eV) | Its bonds (Å) | Closest contacts (Å) | Height (Å) | Face's largest move (Å) | Counts |
| --- | --- | --- | --- | --- | --- | --- | --- | --- | --- |
| whole | whole | −144.3710 | −119.3466 | −0.267 | C–O 1.16, C–O 1.16 | C–I 3.67, O–I 3.81 | 3.31 | 0.09 | yes |
| whole | whole | −144.3676 | −119.3466 | −0.264 | C–O 1.16, C–O 1.16 | O–I 3.69, C–I 3.86 | 2.87 | 0.13 | yes |
| whole | whole | −144.3674 | −119.3466 | −0.264 | C–O 1.16, C–O 1.16 | O–I 3.74, C–I 3.87 | 3.27 | 0.12 | yes |
| whole | whole | −144.3623 | −119.3466 | −0.259 | C–O 1.16, C–O 1.16 | O–I 3.74, C–I 3.75 | 2.41 | 0.13 | yes |
| whole | whole | −144.3610 | −119.3466 | −0.257 | C–O 1.16, C–O 1.16 | C–I 3.72, O–I 3.81 | 3.06 | 0.06 | yes |
| whole | whole | −144.3555 | −119.3466 | −0.252 | C–O 1.16, C–O 1.16 | O–I 3.61, C–I 3.82 | 3.30 | 0.09 | yes |
| whole | whole | −144.3526 | −119.3466 | −0.249 | C–O 1.16, C–O 1.16 | O–I 3.80, C–I 3.90 | 3.58 | 0.09 | yes |
| whole | whole | −144.3449 | −119.3466 | −0.241 | C–O 1.16, C–O 1.16 | O–I 3.89, C–I 3.92 | 3.18 | 0.16 | yes |
| whole | whole | −144.3401 | −119.3466 | −0.236 | C–O 1.16, C–O 1.16 | O–I 3.89, C–I 4.30 | 3.35 | 0.09 | yes |
| whole | whole | −144.3339 | −119.3466 | −0.230 | C–O 1.16, C–O 1.16 | O–I 3.94, C–I 4.01 | 3.88 | 0.11 | yes |
| whole | whole | −144.3329 | −119.3466 | −0.229 | C–O 1.16, C–O 1.16 | O–I 3.83, C–I 3.94 | 3.53 | 0.11 | yes |
| whole | whole | −144.3292 | −119.3466 | −0.226 | C–O 1.16, C–O 1.16 | O–I 3.95, C–I 4.28 | 3.69 | 0.12 | yes |
| whole | whole | −144.3244 | −119.3466 | −0.221 | C–O 1.16, C–O 1.16 | O–I 3.70, C–I 3.77 | 3.11 | 0.09 | yes |
| whole | whole | −144.3219 | −119.3466 | −0.218 | C–O 1.16, C–O 1.16 | C–I 3.83, O–I 3.98 | 3.54 | 0.07 | yes |

### CO

| Started | Ended | Energy (eV) | E_slab (eV) | Adsorption energy (eV) | Its bonds (Å) | Closest contacts (Å) | Height (Å) | Face's largest move (Å) | Counts |
| --- | --- | --- | --- | --- | --- | --- | --- | --- | --- |
| whole | whole | −135.4935 | −119.3466 | −0.107 | O–C 1.13 | C–I 3.72, O–I 4.00 | 3.07 | 0.08 | yes |
| whole | whole | −135.4932 | −119.3466 | −0.107 | O–C 1.13 | O–I 4.01, C–I 4.08 | 3.32 | 0.07 | yes |
| whole | whole | −135.4909 | −119.3466 | −0.105 | O–C 1.13 | C–I 3.79, O–I 4.33 | 2.79 | 0.10 | yes |
| whole | whole | −135.4839 | −119.3466 | −0.098 | O–C 1.13 | C–I 3.84, O–I 4.12 | 3.62 | 0.05 | yes |
| whole | whole | −135.4825 | −119.3466 | −0.096 | O–C 1.12 | O–I 3.82, C–I 3.99 | 2.89 | 0.11 | yes |
| whole | whole | −135.4770 | −119.3466 | −0.091 | O–C 1.13 | O–I 3.78, C–I 3.93 | 2.43 | 0.10 | yes |
| whole | whole | −135.4753 | −119.3466 | −0.089 | O–C 1.13 | C–I 3.82, O–I 3.98 | 3.40 | 0.08 | yes |
| whole | whole | −135.4728 | −119.3466 | −0.087 | O–C 1.13 | C–I 3.99, O–I 4.06 | 3.23 | 0.09 | yes |
| whole | whole | −135.4728 | −119.3466 | −0.087 | O–C 1.13 | O–I 3.99, C–I 4.05 | 3.46 | 0.06 | yes |
| whole | whole | −135.4693 | −119.3466 | −0.083 | O–C 1.13 | C–I 3.82, O–I 4.06 | 3.62 | 0.08 | yes |
| whole | whole | −135.4683 | −119.3466 | −0.082 | O–C 1.13 | C–I 3.98, O–I 4.19 | 3.36 | 0.11 | yes |
| whole | whole | −135.4680 | −119.3466 | −0.082 | O–C 1.13 | C–I 3.89, O–I 4.10 | 3.49 | 0.09 | yes |
| whole | whole | −135.4601 | −119.3466 | −0.074 | O–C 1.13 | C–I 3.83, O–I 3.85 | 3.11 | 0.11 | yes |
| whole | whole | −135.4598 | −119.3466 | −0.074 | O–C 1.12 | O–I 3.74, C–I 3.97 | 3.05 | 0.05 | yes |

### NH₃

| Started | Ended | Energy (eV) | E_slab (eV) | Adsorption energy (eV) | Its bonds (Å) | Closest contacts (Å) | Height (Å) | Face's largest move (Å) | Counts |
| --- | --- | --- | --- | --- | --- | --- | --- | --- | --- |
| whole | whole | −140.5219 | −119.3466 | −0.398 | N–H 1.01, N–H 1.01, N–H 1.01 | N–I 2.91, H–I 3.11 | 1.72 | 0.18 | yes |
| whole | whole | −140.5156 | −119.3466 | −0.392 | N–H 1.01, N–H 1.01, N–H 1.01 | N–I 2.88, H–I 3.04 | 1.76 | 0.22 | yes |
| whole | whole | −140.5097 | −119.3466 | −0.386 | N–H 1.01, N–H 1.01, N–H 1.01 | N–I 2.92, H–I 3.24 | 1.75 | 0.22 | yes |
| whole | whole | −140.3323 | −119.3466 | −0.209 | N–H 1.01, N–H 1.01, N–H 1.01 | H–I 3.12, N–I 3.25 | 2.49 | 0.15 | yes |
| whole | whole | −140.3231 | −119.3466 | −0.200 | N–H 1.01, N–H 1.01, N–H 1.01 | H–I 3.49, N–I 4.17 | 3.17 | 0.15 | yes |
| whole | whole | −140.3117 | −119.3466 | −0.188 | N–H 1.01, N–H 1.01, N–H 1.01 | H–I 3.11, N–I 3.80 | 2.82 | 0.19 | yes |
| whole | whole | −140.3116 | −119.3466 | −0.188 | N–H 1.01, N–H 1.01, N–H 1.01 | H–I 3.32, N–I 4.16 | 3.22 | 0.15 | yes |
| whole | whole | −140.3072 | −119.3466 | −0.184 | N–H 1.01, N–H 1.01, N–H 1.01 | H–I 3.47, N–I 4.13 | 3.76 | 0.06 | yes |
| whole | whole | −140.2997 | −119.3466 | −0.176 | N–H 1.01, N–H 1.01, N–H 1.01 | H–I 3.35, N–I 3.95 | 3.00 | 0.10 | yes |
| whole | whole | −140.2928 | −119.3466 | −0.169 | N–H 1.01, N–H 1.01, N–H 1.01 | H–I 3.47, N–I 4.14 | 2.91 | 0.12 | yes |
| whole | whole | −140.2838 | −119.3466 | −0.160 | N–H 1.01, N–H 1.01, N–H 1.01 | H–I 3.05, N–I 3.94 | 3.38 | 0.28 | yes |
| whole | whole | −140.2822 | −119.3466 | −0.159 | N–H 1.01, N–H 1.01, N–H 1.01 | H–I 3.56, N–I 4.10 | 3.60 | 0.12 | yes |
| whole | whole | −140.2791 | −119.3466 | −0.156 | N–H 1.01, N–H 1.01, N–H 1.01 | H–I 3.58, N–I 3.62 | 3.16 | 0.14 | yes |
| whole | whole | −140.2654 | −119.3466 | −0.142 | N–H 1.01, N–H 1.01, N–H 1.01 | H–I 3.07, N–I 4.09 | 3.60 | 0.13 | yes |

For the most strongly bound try, NH₃, E = −140.5219 − (−119.3466) − (−20.7768) = −0.398 eV. The whole search took 3 minutes on a machine with 60 CPU cores.

## The check in DFT

These lowest tries are run as they are in r²SCAN+rVV10, with a dipole correction, a 600 eV cutoff and a 2×2×1 mesh. Forces remain, since DFT relaxes nothing here and the held atoms never moved. For the clean slab VASP printed:

```
       N       E                     dE             d eps       ncg     rms          rms(c)
DAV:   1    -0.114402153668E+04   -0.11440E+04   -0.29599E-01  1960   0.166E+00    0.239E+00
DAV:   2    -0.114409526931E+04   -0.73733E-01   -0.22922E-01  2236   0.205E+00    0.325E+00
DAV:   3    -0.114389039175E+04    0.20488E+00   -0.19144E-01  2336   0.128E+00    0.552E-01
DAV:   4    -0.114390984898E+04   -0.19457E-01   -0.28528E-02  1980   0.561E-01    0.606E-01
DAV:   5    -0.114390783618E+04    0.20128E-02   -0.89870E-03  2140   0.269E-01    0.332E-01
DAV:   6    -0.114390716015E+04    0.67603E-03   -0.27809E-03  2348   0.183E-01    0.180E-01
DAV:   7    -0.114390714013E+04    0.20025E-04   -0.89440E-04  2100   0.894E-02    0.138E-01
DAV:   8    -0.114390699635E+04    0.14378E-03   -0.40664E-04  2072   0.650E-02    0.105E-01
DAV:   9    -0.114390698274E+04    0.13615E-04   -0.17605E-04  1660   0.416E-02
   1 F= -.11439070E+04 E0= -.11439070E+04  d E =-.908334E-10

  FREE ENERGIE OF THE ION-ELECTRON SYSTEM (eV)
  ---------------------------------------------------
  free  energy   TOTEN  =     -1143.90698274 eV

  energy  without entropy=    -1143.90698274  energy(sigma->0) =    -1143.90698274

 dipolmoment           0.000000      0.000000      0.326585 electrons x Angstroem
```

With NH₃:

```
       N       E                     dE             d eps       ncg     rms          rms(c)
DAV:   1    -0.116448248809E+04   -0.11645E+04   -0.22923E-01  2512   0.203E+00    0.151E+00
DAV:   2    -0.116445777935E+04    0.24709E-01   -0.24836E-01  2520   0.171E+00    0.131E+00
DAV:   3    -0.116443064238E+04    0.27137E-01   -0.48363E-02  2328   0.670E-01    0.740E-01
DAV:   4    -0.116442836885E+04    0.22735E-02   -0.79127E-03  2480   0.326E-01    0.541E-01
DAV:   5    -0.116442646306E+04    0.19058E-02   -0.32730E-03  2600   0.165E-01    0.421E-01
DAV:   6    -0.116442516352E+04    0.12995E-02   -0.47535E-03  2504   0.161E-01    0.185E-01
DAV:   7    -0.116442515693E+04    0.65898E-05   -0.14190E-03  2088   0.922E-02    0.991E-02
DAV:   8    -0.116442517374E+04   -0.16816E-04   -0.27477E-04  2020   0.837E-02
   1 F= -.11644252E+04 E0= -.11644252E+04  d E =-.221775E-08

  FREE ENERGIE OF THE ION-ELECTRON SYSTEM (eV)
  ---------------------------------------------------
  free  energy   TOTEN  =     -1164.42517374 eV

  energy  without entropy=    -1164.42517374  energy(sigma->0) =    -1164.42517374

 dipolmoment           0.000000      0.000000     -0.109705 electrons x Angstroem

 POSITION                                       TOTAL-FORCE (eV/Angst)
 -----------------------------------------------------------------------------------
     10.28989      2.60366     19.81858        -0.032934     -0.082795      0.074296
     11.33847      3.73892     20.38332         0.037650      0.001345      0.106346
      9.76166      4.14118     20.11350        -0.068310      0.010957      0.093393
     10.53812      3.58367     19.78769         0.026669     -0.006784     -0.192036
      5.69636      5.24489     16.51298         0.014679     -0.003682      0.053675
     15.14267      8.15004      7.66145        -0.001131     -0.055735      0.014130
      7.16218      8.17969      7.87985         0.047622     -0.032938     -0.054975
     11.10532      1.22654      7.98480         0.038125      0.054319      0.016592
      5.03421      4.51428      8.10383         0.000059     -0.011561     -0.018362
      3.38660      1.10590      8.12464         0.035514      0.041035     -0.001908
      7.13036      1.35535      8.18244        -0.018318     -0.016919     -0.014338
      9.04863      4.87134      8.24108        -0.043222     -0.044697     -0.083901
     12.93410      4.75199      8.53169         0.025529      0.066847     -0.016901
     11.36309      8.05102      8.68008        -0.041038     -0.015765     -0.048235
      5.12291      6.89457     10.82051         0.028683      0.066032      0.046992
     14.97466     10.12646     10.96529        -0.051538     -0.019370      0.035926
      1.16639      0.00352     11.06421         0.071653     -0.066634     -0.030930
      3.15740      3.37373     11.22276         0.007559      0.021093     -0.061920
      6.97964      3.53855     11.24453        -0.023463      0.001665     -0.051710
      5.23238      0.22112     11.38297        -0.004082     -0.015914     -0.090626
     10.86774      3.56917     11.39293        -0.008113      0.014684      0.025725
      9.10374      6.94168     11.47573        -0.060497     -0.023078      0.013578
     12.89773      6.79471     11.91533        -0.052225     -0.022454     -0.335562
     11.65924      1.44898     14.43862         0.010436      0.016122     -0.004419
     12.22569      5.67322     14.68456        -0.012580     -0.029956      0.138465
      8.35372      4.62380     14.56341         0.060699     -0.023374     -0.053070
      5.17278      7.51502     14.69873        -0.007631      0.032445     -0.055226
      7.61793      0.37098     14.71037        -0.023248     -0.076390     -0.031881
      9.32874      9.20330     14.72173         0.013831     -0.003570      0.036924
      4.29509      3.37305     14.80106        -0.022929     -0.017572     -0.079824
     11.45904      4.60871     17.22139        -0.047042      0.021669     -0.043837
      3.54882      5.70453     18.20594         0.025389      0.000696      0.044487
      2.53941      1.32300     18.19759         0.018462     -0.040437     -0.015833
     11.83651      8.71353     18.31051         0.031770      0.005307      0.018954
      7.65099      7.17846     18.22377        -0.043182      0.071795     -0.006661
     16.05221     10.17935     18.19419         0.042864      0.022519      0.019050
      6.92707      2.83235     18.29384        -0.026834     -0.055753     -0.031234
     16.91421      9.15143      9.42113        -0.125868      0.002861      0.142554
      5.11954      2.34111      9.77103        -0.041508     -0.046357      0.152077
     10.84080      5.73049      9.88633         0.266111      0.180810      0.143403
      9.42446      2.40757     16.19914        -0.013823      0.023487      0.076205
      5.18973      0.62151     16.62131        -0.012644      0.087988      0.008706
      6.77694      9.52005     16.57721        -0.021145     -0.031941      0.061910
 -----------------------------------------------------------------------------------
    total drift:                                0.015745      0.102754     -0.067249
```

For NH₃ alone:

```
  FREE ENERGIE OF THE ION-ELECTRON SYSTEM (eV)
  ---------------------------------------------------
  free  energy   TOTEN  =       -20.19720939 eV

  energy  without entropy=      -20.19720939  energy(sigma->0) =      -20.19720939
```

So E = −1164.4252 − (−1143.9070) − (−20.1972) = −0.321 eV, against PET-MAD's −0.398. The largest force on the molecule's atoms is 0.19 eV/Å.

With H₂O:

```
       N       E                     dE             d eps       ncg     rms          rms(c)
DAV:   1    -0.115985417108E+04   -0.11599E+04   -0.88050E-01  2664   0.355E+00    0.555E+00
DAV:   2    -0.116267268066E+04   -0.28185E+01   -0.29692E+01  2536   0.128E+01    0.922E+00
DAV:   3    -0.115955986635E+04    0.31128E+01   -0.12246E+00  2488   0.469E+00    0.247E+00
DAV:   4    -0.115946454219E+04    0.95324E-01   -0.26634E-01  2440   0.256E+00    0.200E+00
DAV:   5    -0.115941526455E+04    0.49278E-01   -0.26578E-01  2600   0.115E+00    0.138E+00
DAV:   6    -0.115937427106E+04    0.40993E-01   -0.27581E-02  2848   0.762E-01    0.920E-01
DAV:   7    -0.115930967838E+04    0.64593E-01   -0.15497E-02  3104   0.101E+00    0.718E-01
DAV:   8    -0.115927245855E+04    0.37220E-01   -0.52620E-02  2704   0.960E-01    0.555E-01
DAV:   9    -0.115927201989E+04    0.43866E-03   -0.66055E-02  2504   0.492E-01    0.540E-01
DAV:  10    -0.115927867987E+04   -0.66600E-02   -0.65593E-03  2416   0.397E-01    0.630E-01
DAV:  11    -0.115927913494E+04   -0.45507E-03   -0.24929E-03  1880   0.103E-01    0.622E-01
DAV:  12    -0.115927867276E+04    0.46217E-03   -0.14864E-04  1488   0.107E-01    0.599E-01
DAV:  13    -0.115926926826E+04    0.94045E-02   -0.10448E-03  2256   0.414E-01    0.359E-01
DAV:  14    -0.115926293418E+04    0.63341E-02   -0.67308E-03  2528   0.528E-01    0.207E-01
DAV:  15    -0.115926393116E+04   -0.99698E-03   -0.12443E-02  2048   0.190E-01    0.262E-01
DAV:  16    -0.115926406787E+04   -0.13671E-03   -0.15003E-03  2720   0.167E-01    0.292E-01
DAV:  17    -0.115926406120E+04    0.66764E-05   -0.35319E-05  1240   0.295E-02
   1 F= -.11592641E+04 E0= -.11592641E+04  d E =-.151077E-09

  FREE ENERGIE OF THE ION-ELECTRON SYSTEM (eV)
  ---------------------------------------------------
  free  energy   TOTEN  =     -1159.26406120 eV

  energy  without entropy=    -1159.26406120  energy(sigma->0) =    -1159.26406120

 dipolmoment           0.000000      0.000000      0.135880 electrons x Angstroem

 POSITION                                       TOTAL-FORCE (eV/Angst)
 -----------------------------------------------------------------------------------
      9.22551      2.91984     19.71982        -0.029781      0.007195      0.062887
     10.47079      2.05962     19.49946         0.002039     -0.017019      0.035506
     10.10666      2.93898     19.33044         0.017665     -0.015500     -0.099895
      5.69707      5.20841     16.43429         0.006707     -0.013028      0.079195
     15.14267      8.15004      7.66145        -0.012206     -0.053344     -0.004831
      7.16218      8.17969      7.87985         0.049545     -0.031024     -0.051859
     11.10532      1.22654      7.98480         0.029161      0.052900      0.007856
      5.03421      4.51428      8.10383         0.005688      0.003145     -0.029908
      3.38660      1.10590      8.12464         0.025142      0.040005     -0.007146
      7.13036      1.35535      8.18244        -0.018330     -0.008038     -0.024856
      9.04863      4.87134      8.24108        -0.022711     -0.037431     -0.061812
     12.93410      4.75199      8.53169         0.041770      0.076557     -0.004167
     11.36309      8.05102      8.68008        -0.013493     -0.017344     -0.001184
      5.12291      6.89457     10.82051         0.031273      0.065021     -0.026089
     14.97466     10.12646     10.96529        -0.055458     -0.004350      0.062786
      1.16639      0.00352     11.06421         0.047596     -0.056851      0.008984
      3.15740      3.37373     11.22276         0.030314      0.011119     -0.084026
      6.97964      3.53855     11.24453        -0.026986      0.010396     -0.001969
      5.23238      0.22112     11.38297         0.006803      0.013670     -0.065939
     10.86774      3.56917     11.39293        -0.001531      0.036682      0.032040
      9.10374      6.94168     11.47573        -0.047335     -0.062465      0.015662
     12.89773      6.79471     11.91533        -0.002333      0.041373     -0.322447
     11.61218      1.46967     14.50083         0.031916     -0.026008      0.006341
     12.27469      5.72651     14.57578        -0.006209     -0.012085      0.077455
      8.43347      4.53024     14.60783         0.057915      0.009608     -0.035520
      5.23063      7.45299     14.56162        -0.037787      0.057982      0.004940
      7.66950      0.43553     14.76970        -0.063255     -0.023305     -0.016618
      9.34524      9.13545     14.66707        -0.010625     -0.015965      0.023162
      4.26227      3.31853     14.75231        -0.062519     -0.038638     -0.077573
     11.57800      4.67567     17.16467        -0.020748     -0.059387     -0.073545
      3.53496      5.73414     18.07105         0.010852     -0.023126      0.018715
      2.49300      1.22862     18.16504         0.039573     -0.033900     -0.006434
     11.85857      8.69474     18.26489        -0.005677      0.028331     -0.025174
      7.66741      7.07260     18.13986        -0.019678      0.058346      0.015718
     16.02530      9.89154     18.10682         0.014988      0.009361      0.026432
      6.72448      2.83191     18.30216         0.010706     -0.114093     -0.056692
     16.91421      9.15143      9.42113        -0.098656     -0.001120      0.154509
      5.11954      2.34111      9.77103        -0.043233     -0.040525      0.174672
     10.84080      5.73049      9.88633         0.125011      0.089137      0.060718
      9.50628      2.44435     16.40131         0.009288      0.038888      0.108238
      5.17744      0.58300     16.56461         0.025986      0.084870      0.037815
      6.78500      9.42952     16.52274        -0.021387     -0.030040      0.064053
 -----------------------------------------------------------------------------------
    total drift:                                0.023965     -0.020870      0.139808
```

For H₂O alone:

```
  FREE ENERGIE OF THE ION-ELECTRON SYSTEM (eV)
  ---------------------------------------------------
  free  energy   TOTEN  =       -15.06444121 eV

  energy  without entropy=      -15.06444121  energy(sigma->0) =      -15.06444121
```

So E = −1159.2641 − (−1143.9070) − (−15.0644) = −0.293 eV, against PET-MAD's −0.271. The largest force on the molecule's atoms is 0.10 eV/Å.

With CO₂:

```
       N       E                     dE             d eps       ncg     rms          rms(c)
DAV:   1    -0.116924772822E+04   -0.11692E+04   -0.13817E-02  2584   0.569E-01    0.485E-01
DAV:   2    -0.116924879656E+04   -0.10683E-02   -0.24780E-02  2416   0.779E-01    0.664E-01
DAV:   3    -0.116923707961E+04    0.11717E-01   -0.64077E-03  2244   0.315E-01    0.115E-01
DAV:   4    -0.116923812159E+04   -0.10420E-02   -0.13295E-03  2272   0.117E-01    0.111E-01
DAV:   5    -0.116923812307E+04   -0.14725E-05   -0.62184E-04  2332   0.692E-02    0.981E-02
DAV:   6    -0.116923812681E+04   -0.37408E-05   -0.25494E-05  1256   0.452E-02    0.884E-02
DAV:   7    -0.116923812143E+04    0.53763E-05   -0.76150E-05  1488   0.437E-02    0.312E-02
DAV:   8    -0.116923813078E+04   -0.93538E-05   -0.42248E-05  1096   0.675E-02
   1 F= -.11692381E+04 E0= -.11692381E+04  d E =-.752192E-10

  FREE ENERGIE OF THE ION-ELECTRON SYSTEM (eV)
  ---------------------------------------------------
  free  energy   TOTEN  =     -1169.23813078 eV

  energy  without entropy=    -1169.23813078  energy(sigma->0) =    -1169.23813078

 dipolmoment           0.000000      0.000000      0.339506 electrons x Angstroem

 POSITION                                       TOTAL-FORCE (eV/Angst)
 -----------------------------------------------------------------------------------
     11.28673      9.85221     21.54414         0.001903     -0.033632      0.002856
     11.10286      8.77921     21.94114        -0.041352     -0.204876      0.051077
      5.64122      0.69998     21.16049         0.021049      0.263527     -0.094518
      5.78739      5.27918     16.47971        -0.001411      0.003427      0.054513
     15.14267      8.15004      7.66145        -0.001145     -0.052973     -0.001377
      7.16218      8.17969      7.87985         0.043534     -0.045376     -0.061311
     11.10532      1.22654      7.98480         0.023030      0.054110      0.023858
      5.03421      4.51428      8.10383         0.004589     -0.004470     -0.027374
      3.38660      1.10590      8.12464         0.019279      0.032828     -0.012542
      7.13036      1.35535      8.18244        -0.015494     -0.011871     -0.028020
      9.04863      4.87134      8.24108        -0.005342     -0.028875     -0.033857
     12.93410      4.75199      8.53169         0.039477      0.086322      0.003024
     11.36309      8.05102      8.68008         0.007178     -0.003197      0.003307
      5.12291      6.89457     10.82051         0.040230      0.058373      0.046026
     14.97466     10.12646     10.96529        -0.059323      0.001943      0.026699
      1.16639      0.00352     11.06421         0.036019     -0.090434     -0.073759
      3.15740      3.37373     11.22276         0.036553     -0.000189     -0.053442
      6.97964      3.53855     11.24453        -0.046913     -0.009778     -0.041215
      5.23238      0.22112     11.38297         0.001691      0.032982     -0.112058
     10.86774      3.56917     11.39293        -0.018560      0.064585     -0.010864
      9.10374      6.94168     11.47573        -0.009473     -0.048977     -0.020953
     12.89773      6.79471     11.91533        -0.000307      0.046691     -0.223889
     11.75817      1.48694     14.42244         0.044150     -0.058295     -0.059940
     12.28517      5.71611     14.52817         0.012594     -0.040239      0.141411
      8.44470      4.65039     14.54161         0.035272      0.034035     -0.084837
      5.30643      7.56567     14.66023        -0.039774      0.017512     -0.069442
      7.73992      0.40018     14.65767        -0.032997     -0.060549     -0.065303
      9.40476      9.23863     14.68526         0.029720      0.014473      0.006702
      4.37452      3.39780     14.74994        -0.053299     -0.030365     -0.065685
     11.60216      4.57595     17.17196        -0.070839     -0.037729      0.018095
      3.60008      5.77869     18.09393         0.049266     -0.011787      0.065628
      2.71739      1.29602     18.21662         0.027668     -0.052917     -0.006441
     11.98009      8.66232     18.14201         0.005104     -0.018473      0.019012
      7.68711      7.19687     18.20078        -0.010441      0.079439     -0.013297
     10.36762      0.05296     18.20337        -0.013442      0.000050      0.012166
      7.00814      2.85427     18.23993         0.033552     -0.043919     -0.021585
     16.91421      9.15143      9.42113        -0.050246      0.030473      0.180288
      5.11954      2.34111      9.77103        -0.022619     -0.031401      0.233592
     10.84080      5.73049      9.88633        -0.019545      0.025453      0.054645
      9.52228      2.43783     16.19830         0.009093      0.020529      0.095878
      5.30862      0.64418     16.55901        -0.004686      0.098439      0.066061
      6.87617      9.57429     16.57948        -0.003742     -0.044871      0.076870
 -----------------------------------------------------------------------------------
    total drift:                                0.129277      0.009986      0.055883
```

For CO₂ alone:

```
  FREE ENERGIE OF THE ION-ELECTRON SYSTEM (eV)
  ---------------------------------------------------
  free  energy   TOTEN  =       -25.19075556 eV

  energy  without entropy=      -25.19075556  energy(sigma->0) =      -25.19075556
```

So E = −1169.2381 − (−1143.9070) − (−25.1908) = −0.140 eV, against PET-MAD's −0.267. The largest force on the molecule's atoms is 0.28 eV/Å.

## Result

| Molecule | PET-MAD (eV) | DFT at that geometry, where checked (eV) | Closest contacts (Å) |
| --- | --- | --- | --- |
| NH₃ | −0.40 | −0.32 | N–I 2.91, H–I 3.11 |
| H₂O | −0.27 | −0.29 | H–I 2.79, O–Bi 3.03 |
| CO₂ | −0.27 | −0.14 | C–I 3.67, O–I 3.81 |
| CO | −0.11 |  | C–I 3.72, O–I 4.00 |
| H₂O, split | 0.68 |  | H–I 1.66, O–Bi 2.22 |

DFT differs from PET-MAD by +0.08, −0.02 and +0.13 eV. The largest in size, 0.13 eV, is taken as PET-MAD's error bar for the molecules that were checked.

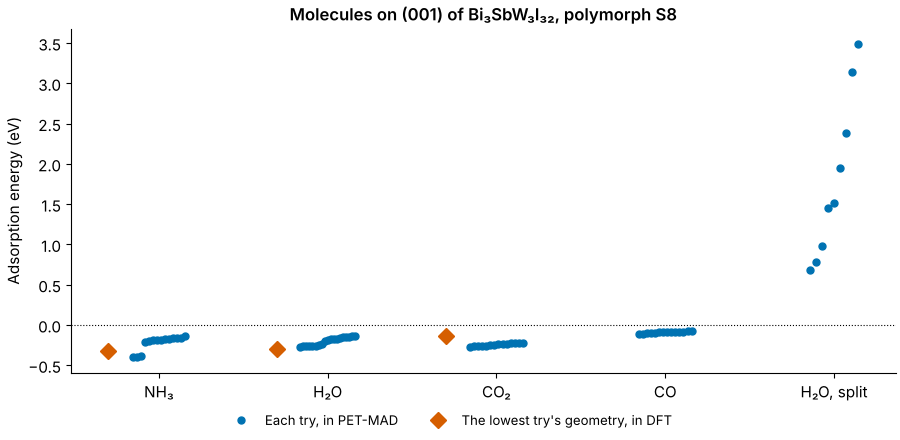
The adsorption energy at the end of each try that counts. Below zero the molecule is bound.

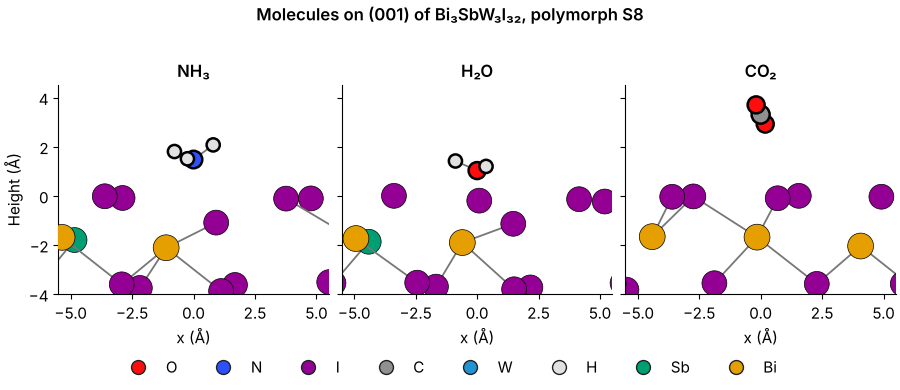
The geometries of the most strongly bound molecules in PET-MAD, seen along y, with a slice of the slab 7.2 Å deep. The molecule's atoms have heavy outlines and are drawn in front, and heights are from the face's outermost atom, which can lie outside the slice.

## Limits

These are static energies at 0 K for one molecule in each cell, with no zero-point energy or entropy. No barrier to splitting was calculated, and a search from random starts can miss the lowest site. Molecules with a spin, such as O₂, were left out, as PET-MAD has none. CO₂ was only started straight, and its lowest try stayed nearly so. Bent and bonded to the face, it might bind far more strongly. Under H₂O, split, an atom of the face moves 2.4 Å. Spin–orbit coupling is left out, though it is strong in W and Bi.
